# Powder patterns and thermal motion: NaCuAgAuO2, polymorph F1

DFT here is VASP in r²SCAN+rVV10.

The nominal charges in NaCuAgAuO2 are Na +1, Cu +1, Ag +1, Au +1 and O -2.

The phonons here are calculated in the learned interatomic potential that was used for the structure search.

A powder pattern is how a laboratory would recognise the phase. The lines' places follow from the cell by Bragg's law, λ = 2d sin θ, and their strengths from the structure factor F = Σ f·exp(−2π² g·U·g)·exp(2πi g·r), summed over the atoms. Here g is the reciprocal vector of length 1/d, r an atom's place, U its tensor of mean square displacements, and f its scattering strength. For X-rays f starts at the atomic number and falls with sin θ/λ, and for neutrons it's a fixed length, which doesn't grow with the atomic number. Both come from standard tables for neutral, natural atoms. The wavelength is set to λ = 1.5406 Å (copper Kα₁) throughout.

Polymorph F1 is an ensemble of orderings. Patterns were simulated for ordering F1-1 (P2_1/m, 24 atoms) and ordering F1-19 (P1, 48 atoms), which stand for 85% and 13% of its weight at 300 K, each for itself and for any uncalculated orderings that are assigned to it. The drawn pattern is their sum with those weights. Each is a periodic ordering, so disorder within a crystal isn't included.

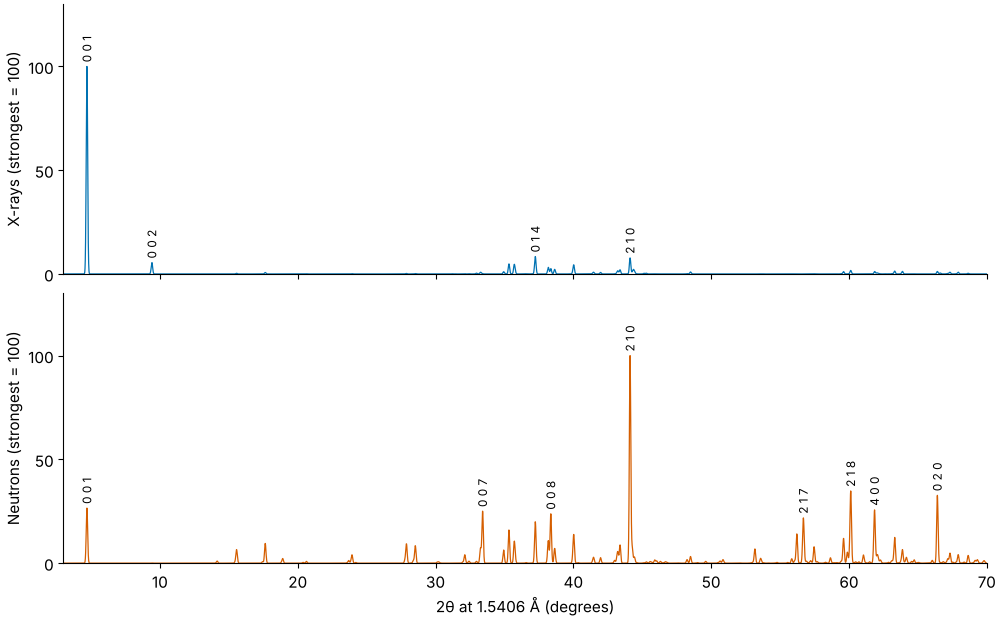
The calculated powder pattern of ordering F1-1 and ordering F1-19, added by their weights as separate crystallites, for X-rays (top) and neutrons (bottom). Lines are given a full width of 0.12°, and some strong peaks are labelled, in the conventional cell of ordering F1-1, by the reflection that adds the most at their top. Every ordering is drawn in its static cell, since not all have an expansion. None has thermal factors, for the same reason.

## Ordering F1-1

DFT's static cell, in P2_1/m, has a = 5.995, b = 2.813 and c = 18.756 Å, with α = 90.0°, β = 90.7° and γ = 90.0°. No thermal expansion could be calculated for it, so that cell is used, and a warm sample's lines would shift.

Its harmonic phonons in the learned potential aren't all real as interpolated, so no thermal factors are applied, and the lines at high angles are too strong.

### The strongest X-ray line, worked through

For 0 0 1, d = 18.7549 Å, so 2θ = 4.71° and sin θ/λ = 0.0267 per Å. Each element's sum is over its atoms in the calculated cell of 24, and holds their phases.

| Element | f (electrons) | Sum, real part | Imaginary part |
| --- | --- | --- | --- |
| O | 7.94 | −4.438 | 0.000 |
| Na | 10.86 | −2.443 | 0.000 |
| Cu | 28.83 | −2.244 | 0.000 |
| Ag | 46.75 | 2.088 | 0.000 |
| Au | 78.66 | 3.757 | 0.000 |

Adding f times each sum gives |F| = 266.6 electrons. The line's strength is |F|² times the number of equivalent reflections, 2, times the Lorentz and polarisation factor (1 + cos²2θ)/(sin²θ·cos θ) = 1182.6. Neutrons have the same form without the factor 1 + cos²2θ.

### Lines

From 2θ = 3.1° to 70°, 67 distinct reflections reach 1% of the strongest for X-rays or for neutrons. Reflections that overlap are listed apart.

| h k l | d (Å) | 2θ (°) | Equivalents | X-ray F (electrons) | X-ray strength (strongest = 100) | Neutron F (fm) | Neutron strength (strongest = 100) |
| --- | --- | --- | --- | --- | --- | --- | --- |
| 0 0 1 | 18.7549 | 4.71 | 2 | 266.6 | 100.0 | 10.9 | 24.8 |
| 0 0 2 | 9.3774 | 9.42 | 2 | 128.5 | 5.8 | 1.5 | 0.1 |
| 0 0 3 | 6.2516 | 14.16 | 2 | 8.7 | 0.0 | 6.7 | 1.0 |
| 1 0 1 | 5.6906 | 15.56 | 2 | 52.7 | 0.4 | 18.2 | 6.4 |
| 1 0 2 | 5.0242 | 17.64 | 2 | 80.9 | 0.6 | 24.3 | 9.0 |
| 0 0 4 | 4.6887 | 18.91 | 2 | 4.7 | 0.0 | 13.3 | 2.3 |
| 0 0 5 | 3.7510 | 23.70 | 2 | 23.2 | 0.0 | 12.6 | 1.4 |
| 1 0 −4 | 3.7140 | 23.94 | 2 | 54.4 | 0.2 | 22.2 | 4.1 |
| 1 0 −5 | 3.1964 | 27.89 | 2 | 83.3 | 0.3 | 39.8 | 9.9 |
| 0 0 6 | 3.1258 | 28.53 | 2 | 77.1 | 0.2 | 39.0 | 9.1 |
| 1 0 −6 | 2.7848 | 32.12 | 2 | 60.8 | 0.1 | 26.4 | 3.3 |
| 0 1 1 | 2.7821 | 32.15 | 4 | 16.6 | 0.0 | 10.3 | 1.0 |
| 2 0 3 | 2.6905 | 33.27 | 2 | 177.5 | 0.8 | 27.1 | 3.3 |
| 0 0 7 | 2.6793 | 33.42 | 2 | 56.6 | 0.1 | 77.5 | 26.6 |
| 0 1 3 | 2.5654 | 34.95 | 4 | 154.0 | 1.1 | 27.1 | 6.0 |
| 2 0 −4 | 2.5386 | 35.33 | 2 | 461.6 | 4.8 | 61.2 | 15.0 |
| 2 0 4 | 2.5121 | 35.71 | 2 | 476.5 | 5.0 | 52.4 | 10.8 |
| 0 1 4 | 2.4123 | 37.24 | 4 | 461.0 | 8.5 | 51.4 | 19.2 |
| 2 0 −5 | 2.3548 | 38.19 | 2 | 388.9 | 2.9 | 44.9 | 7.0 |
| 0 0 8 | 2.3444 | 38.36 | 2 | 394.2 | 2.9 | 86.3 | 25.6 |
| 2 0 5 | 2.3284 | 38.64 | 2 | 351.6 | 2.3 | 45.3 | 7.0 |
| 0 1 5 | 2.2506 | 40.03 | 4 | 368.5 | 4.7 | 46.6 | 13.9 |
| 2 0 −6 | 2.1760 | 41.47 | 2 | 239.7 | 0.9 | 30.2 | 2.7 |
| 2 0 6 | 2.1509 | 41.97 | 2 | 221.0 | 0.8 | 29.4 | 2.5 |
| 1 1 5 | 2.1022 | 42.99 | 4 | 47.7 | 0.1 | 15.2 | 1.3 |
| 0 1 6 | 2.0911 | 43.23 | 4 | 226.5 | 1.5 | 29.8 | 4.9 |
| 0 0 9 | 2.0839 | 43.39 | 2 | 398.4 | 2.3 | 58.4 | 9.4 |
| 2 1 0 | 2.0512 | 44.12 | 4 | 543.7 | 8.2 | 136.4 | 100.0 |
| 2 1 −1 | 2.0408 | 44.35 | 4 | 263.5 | 1.9 | 11.0 | 0.6 |
| 2 1 1 | 2.0373 | 44.43 | 4 | 192.1 | 1.0 | 22.7 | 2.7 |
| 1 0 −9 | 1.9754 | 45.90 | 2 | 57.6 | 0.0 | 25.3 | 1.6 |
| 1 1 6 | 1.9696 | 46.04 | 4 | 53.4 | 0.1 | 14.4 | 1.0 |
| 2 1 −4 | 1.8847 | 48.25 | 4 | 3.5 | 0.0 | 16.3 | 1.2 |
| 0 0 10 | 1.8755 | 48.50 | 2 | 313.5 | 1.1 | 38.3 | 3.4 |
| 0 1 8 | 1.8010 | 50.64 | 4 | 24.7 | 0.0 | 16.2 | 1.1 |
| 2 1 5 | 1.7937 | 50.86 | 4 | 29.4 | 0.0 | 19.2 | 1.6 |
| 2 1 −6 | 1.7212 | 53.17 | 4 | 74.6 | 0.1 | 41.7 | 6.8 |
| 2 1 6 | 1.7087 | 53.59 | 4 | 44.7 | 0.0 | 24.6 | 2.3 |
| 1 0 −11 | 1.6450 | 55.85 | 2 | 66.7 | 0.0 | 35.5 | 2.3 |
| 2 1 −7 | 1.6349 | 56.22 | 4 | 29.5 | 0.0 | 62.5 | 14.0 |
| 2 1 7 | 1.6225 | 56.69 | 4 | 17.0 | 0.0 | 75.2 | 20.0 |
| 3 1 1 | 1.6216 | 56.72 | 4 | 32.5 | 0.0 | 25.4 | 2.3 |
| 1 1 9 | 1.6089 | 57.21 | 4 | 41.9 | 0.0 | 17.4 | 1.1 |
| 3 1 2 | 1.6024 | 57.46 | 4 | 75.9 | 0.1 | 48.3 | 8.1 |
| 3 1 3 | 1.5728 | 58.65 | 4 | 47.4 | 0.0 | 28.2 | 2.7 |
| 2 1 −8 | 1.5498 | 59.61 | 4 | 300.2 | 1.3 | 61.9 | 12.6 |
| 3 1 −4 | 1.5433 | 59.88 | 4 | 64.4 | 0.1 | 40.6 | 5.4 |
| 2 1 8 | 1.5377 | 60.13 | 4 | 361.2 | 1.8 | 103.6 | 34.7 |
| 1 0 −12 | 1.5166 | 61.05 | 2 | 57.0 | 0.0 | 51.7 | 4.2 |
| 3 1 −5 | 1.4994 | 61.83 | 4 | 68.0 | 0.1 | 55.8 | 9.7 |
| 4 0 0 | 1.4985 | 61.87 | 2 | 448.1 | 1.3 | 111.6 | 19.3 |
| 4 0 −1 | 1.4952 | 62.02 | 2 | 270.0 | 0.5 | 34.2 | 1.8 |
| 2 0 −11 | 1.4894 | 62.29 | 2 | 47.2 | 0.0 | 30.7 | 1.4 |
| 2 1 −9 | 1.4676 | 63.32 | 4 | 357.2 | 1.6 | 66.6 | 13.3 |
| 2 1 9 | 1.4561 | 63.88 | 4 | 328.4 | 1.3 | 46.6 | 6.4 |
| 3 1 −6 | 1.4502 | 64.17 | 4 | 34.2 | 0.0 | 25.8 | 2.0 |
| 3 1 6 | 1.4391 | 64.73 | 4 | 66.0 | 0.1 | 23.8 | 1.6 |
| 1 1 11 | 1.4136 | 66.04 | 4 | 60.0 | 0.0 | 21.3 | 1.3 |
| 0 2 0 | 1.4066 | 66.41 | 2 | 464.2 | 1.2 | 146.0 | 29.9 |
| 1 0 −13 | 1.4063 | 66.42 | 2 | 38.9 | 0.0 | 28.8 | 1.2 |
| 2 0 −12 | 1.3924 | 67.17 | 2 | 171.8 | 0.2 | 36.2 | 1.8 |
| 2 1 −10 | 1.3896 | 67.33 | 4 | 291.7 | 0.9 | 43.4 | 5.2 |
| 2 0 12 | 1.3793 | 67.90 | 2 | 203.7 | 0.2 | 31.6 | 1.4 |
| 2 1 10 | 1.3787 | 67.93 | 4 | 263.5 | 0.7 | 33.3 | 3.0 |
| 0 1 12 | 1.3662 | 68.64 | 4 | 187.0 | 0.4 | 34.5 | 3.2 |
| 4 0 −6 | 1.3574 | 69.15 | 2 | 66.6 | 0.0 | 31.6 | 1.3 |
| 1 2 2 | 1.3545 | 69.32 | 4 | 52.0 | 0.0 | 24.3 | 1.6 |

## Ordering F1-19

DFT's static cell, in P1, has a = 5.625, b = 6.597 and c = 18.847 Å, with α = 89.3°, β = 90.0° and γ = 64.9°. The thermal strain comes from the learned potential's phonons in twelve strained cells. To first order it is the elastic compliance times Σ E·γ/V, where E is a mode's energy with its zero-point part, γ its Grüneisen tensor and V the volume. At 300 K that gives 0.36%, 0.43% and 1.43% along a, b and c. The cell then has a = 5.645, b = 6.625 and c = 19.116 Å, with α = 89.2°, β = 90.0° and γ = 65.0°, which is 2.3% larger in volume. The fractional coordinates are left as DFT's.

### Thermal motion

An atom of mass m has U = Σ E·e·e*/(m·ω²), averaged over the mesh's wave vectors and summed over the branches, where E is a mode's energy with its zero-point part and e the atom's part of its eigenvector. These come from the learned potential's harmonic phonons, on a mesh of 12×10×4. A finite mesh misses a little of the longest waves' motion. At 300 K the distinct sites have the following, in Å², with B = 8π²U for the mean.

| Element and Wyckoff letter | x | y | z | Least U | Middle | Greatest | Mean U | B |
| --- | --- | --- | --- | --- | --- | --- | --- | --- |
| O a | 0.6490 | 0.9419 | 0.7194 | 0.0056 | 0.0060 | 0.0140 | 0.0085 | 0.67 |
| O a | 0.3268 | 0.0854 | 0.5519 | 0.0052 | 0.0054 | 0.0183 | 0.0097 | 0.76 |
| O a | 0.7092 | 0.8195 | 0.4163 | 0.0053 | 0.0055 | 0.0146 | 0.0085 | 0.67 |
| O a | 0.2985 | 0.1425 | 0.2826 | 0.0054 | 0.0058 | 0.0309 | 0.0140 | 1.11 |
| O a | 0.9378 | 0.3660 | 0.7077 | 0.0056 | 0.0058 | 0.0202 | 0.0105 | 0.83 |
| O a | 0.0256 | 0.6861 | 0.5732 | 0.0053 | 0.0055 | 0.0143 | 0.0084 | 0.66 |
| O a | 0.9082 | 0.4206 | 0.4380 | 0.0052 | 0.0054 | 0.0184 | 0.0097 | 0.77 |
| O a | 0.0870 | 0.5664 | 0.2711 | 0.0054 | 0.0059 | 0.0139 | 0.0084 | 0.66 |
| O a | 0.1493 | 0.9416 | 0.7193 | 0.0056 | 0.0060 | 0.0139 | 0.0085 | 0.67 |
| O a | 0.8269 | 0.0852 | 0.5514 | 0.0053 | 0.0055 | 0.0179 | 0.0096 | 0.75 |
| O a | 0.2099 | 0.8195 | 0.4161 | 0.0053 | 0.0055 | 0.0143 | 0.0084 | 0.66 |
| O a | 0.7961 | 0.1429 | 0.2848 | 0.0053 | 0.0057 | 0.0194 | 0.0101 | 0.80 |
| O a | 0.4375 | 0.3661 | 0.7078 | 0.0055 | 0.0058 | 0.0201 | 0.0105 | 0.83 |
| O a | 0.5255 | 0.6861 | 0.5733 | 0.0053 | 0.0055 | 0.0142 | 0.0084 | 0.66 |
| O a | 0.4080 | 0.4205 | 0.4380 | 0.0052 | 0.0054 | 0.0180 | 0.0096 | 0.75 |
| O a | 0.5853 | 0.5657 | 0.2708 | 0.0054 | 0.0059 | 0.0141 | 0.0085 | 0.67 |
| Na a | 0.0407 | 0.6596 | 0.6931 | 0.0071 | 0.0076 | 0.0146 | 0.0098 | 0.77 |
| Na a | 0.6947 | 0.8480 | 0.2961 | 0.0070 | 0.0075 | 0.0150 | 0.0098 | 0.78 |
| Na a | 0.9276 | 0.3827 | 0.5648 | 0.0074 | 0.0082 | 0.0306 | 0.0154 | 1.22 |
| Na a | 0.3074 | 0.1226 | 0.4255 | 0.0073 | 0.0082 | 0.0312 | 0.0156 | 1.23 |
| Na a | 0.5409 | 0.6595 | 0.6933 | 0.0072 | 0.0077 | 0.0146 | 0.0098 | 0.78 |
| Na a | 0.8072 | 0.1230 | 0.4239 | 0.0073 | 0.0081 | 0.0276 | 0.0144 | 1.13 |
| Na a | 0.1945 | 0.8495 | 0.2959 | 0.0070 | 0.0076 | 0.0150 | 0.0099 | 0.78 |
| Na a | 0.4279 | 0.3827 | 0.5647 | 0.0074 | 0.0082 | 0.0302 | 0.0153 | 1.20 |
| Cu a | 0.6761 | 0.8860 | 0.5619 | 0.0037 | 0.0044 | 0.0108 | 0.0063 | 0.50 |
| Cu a | 0.9414 | 0.3548 | 0.2784 | 0.0040 | 0.0053 | 0.0123 | 0.0072 | 0.57 |
| Cu a | 0.2936 | 0.1534 | 0.7121 | 0.0037 | 0.0046 | 0.0096 | 0.0060 | 0.47 |
| Cu a | 0.0589 | 0.6198 | 0.4275 | 0.0037 | 0.0044 | 0.0110 | 0.0064 | 0.50 |
| Cu a | 0.1760 | 0.8860 | 0.5620 | 0.0037 | 0.0044 | 0.0109 | 0.0063 | 0.50 |
| Cu a | 0.7936 | 0.1534 | 0.7121 | 0.0040 | 0.0053 | 0.0119 | 0.0071 | 0.56 |
| Cu a | 0.5591 | 0.6195 | 0.4275 | 0.0037 | 0.0044 | 0.0110 | 0.0063 | 0.50 |
| Cu a | 0.4416 | 0.3550 | 0.2789 | 0.0036 | 0.0045 | 0.0100 | 0.0060 | 0.48 |
| Ag a | 0.6799 | 0.8790 | 0.8350 | 0.0091 | 0.0103 | 0.0141 | 0.0112 | 0.88 |
| Ag a | 0.0594 | 0.6214 | 0.1550 | 0.0091 | 0.0102 | 0.0145 | 0.0113 | 0.89 |
| Ag a | 0.9247 | 0.3913 | 0.8302 | 0.0090 | 0.0113 | 0.0137 | 0.0113 | 0.89 |
| Ag a | 0.9327 | 0.3730 | 0.0504 | 0.0068 | 0.0091 | 0.0113 | 0.0091 | 0.72 |
| Ag a | 0.8083 | 0.1174 | 0.1607 | 0.0088 | 0.0107 | 0.0150 | 0.0115 | 0.91 |
| Ag a | 0.1774 | 0.8831 | 0.8351 | 0.0090 | 0.0103 | 0.0141 | 0.0112 | 0.88 |
| Ag a | 0.5566 | 0.6272 | 0.1550 | 0.0092 | 0.0102 | 0.0145 | 0.0113 | 0.89 |
| Ag a | 0.4244 | 0.3920 | 0.8301 | 0.0090 | 0.0112 | 0.0144 | 0.0115 | 0.91 |
| Au a | 0.3088 | 0.1152 | 0.1581 | 0.0088 | 0.0104 | 0.0138 | 0.0110 | 0.87 |
| Au a | 0.6820 | 0.8773 | 0.0507 | 0.0065 | 0.0086 | 0.0107 | 0.0086 | 0.68 |
| Au a | 0.3018 | 0.1355 | 0.9384 | 0.0065 | 0.0086 | 0.0110 | 0.0087 | 0.69 |
| Au a | 0.0549 | 0.6295 | 0.9398 | 0.0064 | 0.0087 | 0.0110 | 0.0087 | 0.69 |
| Au a | 0.1795 | 0.8774 | 0.0506 | 0.0066 | 0.0087 | 0.0108 | 0.0087 | 0.68 |
| Au a | 0.8017 | 0.1359 | 0.9393 | 0.0065 | 0.0086 | 0.0106 | 0.0086 | 0.68 |
| Au a | 0.4341 | 0.3732 | 0.0508 | 0.0066 | 0.0086 | 0.0105 | 0.0086 | 0.68 |
| Au a | 0.5558 | 0.6279 | 0.9395 | 0.0064 | 0.0087 | 0.0110 | 0.0087 | 0.69 |

| T (K) | Mean U of O | Mean U of Na | Mean U of Cu | Mean U of Ag | Mean U of Au |
| --- | --- | --- | --- | --- | --- |
| 0 | 0.0034 | 0.0039 | 0.0016 | 0.0017 | 0.0011 |
| 100 | 0.0046 | 0.0055 | 0.0026 | 0.0040 | 0.0032 |
| 200 | 0.0069 | 0.0088 | 0.0045 | 0.0075 | 0.0060 |
| 300 | 0.0094 | 0.0125 | 0.0065 | 0.0110 | 0.0089 |
| 400 | 0.0122 | 0.0163 | 0.0085 | 0.0147 | 0.0119 |
| 600 | 0.0177 | 0.0241 | 0.0126 | 0.0219 | 0.0178 |
| 900 | 0.0263 | 0.0359 | 0.0188 | 0.0328 | 0.0266 |

### The strongest X-ray line, worked through

For 0 0 1, d = 19.1143 Å, so 2θ = 4.62° and sin θ/λ = 0.0262 per Å. Each element's sum is over its atoms in the calculated cell of 48, and holds their phases and thermal factors.

| Element | f (electrons) | Sum, real part | Imaginary part |
| --- | --- | --- | --- |
| O | 7.94 | −8.849 | 0.283 |
| Na | 10.87 | −4.879 | 0.163 |
| Cu | 28.84 | −4.474 | 0.145 |
| Ag | 46.76 | 4.587 | −0.660 |
| Au | 78.67 | 7.104 | 0.287 |

Adding f times each sum gives |F| = 521.0 electrons. The line's strength is |F|² times the number of equivalent reflections, 2, times the Lorentz and polarisation factor (1 + cos²2θ)/(sin²θ·cos θ) = 1228.5. Neutrons have the same form without the factor 1 + cos²2θ.

### Lines

From 2θ = 3.1° to 70°, 113 distinct reflections reach 1% of the strongest for X-rays or for neutrons. Reflections that overlap are listed apart.

| h k l | d (Å) | 2θ (°) | Equivalents | X-ray F (electrons) | X-ray strength (strongest = 100) | Neutron F (fm) | Neutron strength (strongest = 100) |
| --- | --- | --- | --- | --- | --- | --- | --- |
| 0 0 1 | 19.1143 | 4.62 | 2 | 521.0 | 100.0 | 22.3 | 57.1 |
| 0 0 2 | 9.5571 | 9.25 | 2 | 219.0 | 4.4 | 0.9 | 0.0 |
| 0 0 3 | 6.3714 | 13.89 | 2 | 37.3 | 0.1 | 10.7 | 1.5 |
| 0 1 −1 | 5.7022 | 15.53 | 2 | 77.9 | 0.2 | 34.3 | 12.1 |
| 0 1 2 | 5.1180 | 17.31 | 2 | 23.4 | 0.0 | 12.7 | 1.3 |
| 0 1 −2 | 5.0489 | 17.55 | 2 | 221.4 | 1.2 | 51.6 | 21.6 |
| 0 0 4 | 4.7786 | 18.55 | 2 | 63.2 | 0.1 | 25.3 | 4.7 |
| 0 1 −3 | 4.3364 | 20.46 | 2 | 37.9 | 0.0 | 13.7 | 1.1 |
| 0 0 5 | 3.8229 | 23.25 | 2 | 66.2 | 0.1 | 24.0 | 2.7 |
| 0 1 4 | 3.7664 | 23.60 | 2 | 99.1 | 0.1 | 43.5 | 8.6 |
| 0 1 5 | 3.2467 | 27.45 | 2 | 163.4 | 0.3 | 77.9 | 20.7 |
| 0 0 6 | 3.1857 | 27.99 | 2 | 110.6 | 0.1 | 73.5 | 17.8 |
| 0 2 1 | 2.9718 | 30.05 | 2 | 85.0 | 0.1 | 20.0 | 1.2 |
| 0 2 −1 | 2.9581 | 30.19 | 2 | 74.4 | 0.0 | 21.8 | 1.4 |
| 0 1 6 | 2.8317 | 31.57 | 2 | 162.5 | 0.2 | 53.6 | 7.5 |
| 0 1 −6 | 2.7965 | 31.98 | 2 | 89.1 | 0.1 | 26.0 | 1.7 |
| 2 1 −1 | 2.7921 | 32.03 | 2 | 78.3 | 0.0 | 22.4 | 1.3 |
| 2 1 1 | 2.7921 | 32.03 | 2 | 78.1 | 0.0 | 21.9 | 1.2 |
| 0 2 3 | 2.7311 | 32.77 | 2 | 189.1 | 0.2 | 21.6 | 1.1 |
| 0 0 7 | 2.7306 | 32.77 | 2 | 150.7 | 0.2 | 150.9 | 55.7 |
| 0 2 −3 | 2.6994 | 33.16 | 2 | 338.6 | 0.7 | 54.0 | 7.0 |
| 2 1 −3 | 2.5806 | 34.74 | 2 | 277.4 | 0.5 | 51.5 | 5.8 |
| 2 1 3 | 2.5805 | 34.74 | 2 | 269.2 | 0.4 | 50.6 | 5.6 |
| 0 2 4 | 2.5590 | 35.04 | 2 | 875.9 | 4.4 | 116.7 | 29.4 |
| 0 2 −4 | 2.5244 | 35.53 | 2 | 928.7 | 4.8 | 102.2 | 22.0 |
| 2 1 −4 | 2.4302 | 36.96 | 2 | 896.5 | 4.1 | 100.2 | 19.7 |
| 2 1 4 | 2.4301 | 36.96 | 2 | 891.9 | 4.1 | 99.7 | 19.5 |
| 0 0 8 | 2.3893 | 37.62 | 2 | 741.0 | 2.7 | 161.5 | 49.5 |
| 0 2 5 | 2.3782 | 37.80 | 2 | 756.5 | 2.8 | 86.6 | 14.1 |
| 0 2 −5 | 2.3435 | 38.38 | 2 | 668.9 | 2.1 | 86.6 | 13.7 |
| 2 1 −5 | 2.2706 | 39.66 | 2 | 714.3 | 2.3 | 89.9 | 13.9 |
| 2 1 5 | 2.2706 | 39.66 | 2 | 719.0 | 2.3 | 90.6 | 14.1 |
| 0 2 6 | 2.2012 | 40.97 | 2 | 465.2 | 0.9 | 60.1 | 5.9 |
| 0 2 −6 | 2.1682 | 41.62 | 2 | 388.4 | 0.6 | 52.5 | 4.4 |
| 0 0 9 | 2.1238 | 42.53 | 2 | 771.4 | 2.2 | 113.4 | 19.6 |
| 2 0 5 | 2.1193 | 42.63 | 2 | 93.6 | 0.0 | 30.5 | 1.4 |
| 2 2 −5 | 2.1157 | 42.70 | 2 | 84.5 | 0.0 | 29.8 | 1.3 |
| 2 1 −6 | 2.1126 | 42.77 | 2 | 419.8 | 0.7 | 56.5 | 4.8 |
| 2 1 6 | 2.1125 | 42.77 | 2 | 425.9 | 0.7 | 57.1 | 4.9 |
| 2 −1 0 | 2.0594 | 43.93 | 2 | 1046.3 | 3.8 | 263.7 | 100.0 |
| 2 3 0 | 2.0527 | 44.08 | 2 | 1043.3 | 3.8 | 263.4 | 99.2 |
| 2 −1 1 | 2.0453 | 44.25 | 2 | 340.0 | 0.4 | 47.9 | 3.3 |
| 2 3 −1 | 2.0387 | 44.40 | 2 | 331.0 | 0.4 | 50.4 | 3.6 |
| 0 1 9 | 2.0118 | 45.03 | 2 | 108.9 | 0.0 | 45.5 | 2.9 |
| 0 3 1 | 1.9931 | 45.47 | 2 | 55.6 | 0.0 | 34.3 | 1.6 |
| 2 0 6 | 1.9880 | 45.59 | 2 | 143.0 | 0.1 | 30.2 | 1.2 |
| 2 2 −6 | 1.9850 | 45.67 | 2 | 151.3 | 0.1 | 32.3 | 1.4 |
| 0 3 2 | 1.9643 | 46.18 | 2 | 87.1 | 0.0 | 32.2 | 1.4 |
| 0 0 10 | 1.9114 | 47.53 | 2 | 599.5 | 1.1 | 73.8 | 6.8 |
| −2 1 4 | 1.8984 | 47.88 | 2 | 45.1 | 0.0 | 30.9 | 1.2 |
| 2 3 4 | 1.8932 | 48.02 | 2 | 41.9 | 0.0 | 30.8 | 1.2 |
| 0 2 −8 | 1.8557 | 49.05 | 2 | 96.1 | 0.0 | 36.4 | 1.6 |
| 2 1 −8 | 1.8236 | 49.97 | 2 | 82.5 | 0.0 | 31.2 | 1.1 |
| 2 1 8 | 1.8236 | 49.97 | 2 | 83.1 | 0.0 | 31.5 | 1.1 |
| 2 −1 5 | 1.8052 | 50.52 | 2 | 62.4 | 0.0 | 35.2 | 1.4 |
| 2 3 −5 | 1.8008 | 50.65 | 2 | 55.9 | 0.0 | 34.9 | 1.4 |
| −2 1 6 | 1.7377 | 52.63 | 2 | 108.8 | 0.0 | 77.1 | 6.3 |
| 2 3 6 | 1.7337 | 52.76 | 2 | 114.1 | 0.0 | 79.1 | 6.6 |
| 2 −1 6 | 1.7214 | 53.17 | 2 | 59.4 | 0.0 | 46.2 | 2.2 |
| 2 3 −6 | 1.7175 | 53.30 | 2 | 56.1 | 0.0 | 44.8 | 2.1 |
| 0 1 11 | 1.6759 | 54.73 | 2 | 106.1 | 0.0 | 63.6 | 4.0 |
| −2 1 7 | 1.6525 | 55.57 | 2 | 104.1 | 0.0 | 120.2 | 14.0 |
| 2 3 7 | 1.6490 | 55.70 | 2 | 107.8 | 0.0 | 121.0 | 14.2 |
| 2 −1 7 | 1.6361 | 56.18 | 2 | 57.0 | 0.0 | 141.4 | 19.1 |
| 2 3 −7 | 1.6327 | 56.30 | 2 | 51.6 | 0.0 | 140.3 | 18.7 |
| 2 −2 1 | 1.6271 | 56.51 | 2 | 43.6 | 0.0 | 48.1 | 2.2 |
| 2 4 −1 | 1.6222 | 56.70 | 2 | 34.1 | 0.0 | 45.7 | 2.0 |
| 2 −2 2 | 1.6081 | 57.24 | 2 | 194.9 | 0.1 | 96.3 | 8.6 |
| 2 4 −2 | 1.6033 | 57.43 | 2 | 195.1 | 0.1 | 95.9 | 8.5 |
| 2 −2 3 | 1.5788 | 58.41 | 2 | 59.1 | 0.0 | 51.0 | 2.3 |
| 2 4 −3 | 1.5743 | 58.59 | 2 | 68.0 | 0.0 | 52.5 | 2.5 |
| −2 1 8 | 1.5680 | 58.85 | 2 | 526.4 | 0.5 | 108.5 | 10.5 |
| 2 3 8 | 1.5650 | 58.97 | 2 | 518.6 | 0.5 | 106.8 | 10.1 |
| −2 2 4 | 1.5527 | 59.49 | 2 | 110.6 | 0.0 | 76.3 | 5.1 |
| 2 −1 8 | 1.5520 | 59.52 | 2 | 667.4 | 0.8 | 191.3 | 31.9 |
| 2 3 −8 | 1.5491 | 59.64 | 2 | 673.1 | 0.8 | 193.2 | 32.5 |
| 2 4 4 | 1.5484 | 59.67 | 2 | 109.1 | 0.0 | 76.7 | 5.1 |
| 0 3 8 | 1.5455 | 59.79 | 2 | 55.3 | 0.0 | 35.9 | 1.1 |
| 0 1 12 | 1.5454 | 59.80 | 2 | 113.6 | 0.0 | 94.4 | 7.7 |
| 0 2 11 | 1.5137 | 61.18 | 2 | 132.2 | 0.0 | 60.4 | 3.1 |
| −2 2 5 | 1.5099 | 61.35 | 2 | 131.7 | 0.0 | 104.9 | 9.2 |
| 2 4 5 | 1.5059 | 61.53 | 2 | 137.8 | 0.0 | 105.5 | 9.2 |
| 0 4 0 | 1.5006 | 61.77 | 2 | 813.3 | 1.1 | 205.9 | 35.0 |
| 0 4 1 | 1.4978 | 61.90 | 2 | 502.1 | 0.4 | 64.9 | 3.5 |
| 0 4 −1 | 1.4943 | 62.06 | 2 | 243.2 | 0.1 | 47.4 | 1.8 |
| −2 1 9 | 1.4862 | 62.44 | 2 | 656.6 | 0.7 | 123.1 | 12.3 |
| 2 3 9 | 1.4836 | 62.56 | 2 | 655.0 | 0.7 | 123.1 | 12.3 |
| 2 −1 9 | 1.4708 | 63.16 | 2 | 610.1 | 0.6 | 86.8 | 6.0 |
| 0 0 13 | 1.4703 | 63.19 | 2 | 47.1 | 0.0 | 42.0 | 1.4 |
| 2 3 −9 | 1.4684 | 63.28 | 2 | 607.5 | 0.6 | 85.6 | 5.8 |
| 0 3 9 | 1.4674 | 63.33 | 2 | 34.5 | 0.0 | 42.7 | 1.5 |
| −2 2 6 | 1.4618 | 63.60 | 2 | 103.5 | 0.0 | 50.7 | 2.0 |
| 2 4 6 | 1.4582 | 63.77 | 2 | 96.0 | 0.0 | 48.5 | 1.9 |
| 2 −2 6 | 1.4472 | 64.32 | 2 | 94.5 | 0.0 | 40.9 | 1.3 |
| 2 4 −6 | 1.4437 | 64.49 | 2 | 97.7 | 0.0 | 41.2 | 1.3 |
| 0 1 13 | 1.4331 | 65.03 | 2 | 79.7 | 0.0 | 52.5 | 2.1 |
| 2 0 11 | 1.4330 | 65.03 | 2 | 86.3 | 0.0 | 36.5 | 1.0 |
| 2 2 −11 | 1.4319 | 65.09 | 2 | 90.6 | 0.0 | 37.1 | 1.1 |
| 0 2 12 | 1.4159 | 65.92 | 2 | 267.3 | 0.1 | 61.2 | 2.8 |
| 4 2 0 | 1.4112 | 66.17 | 2 | 869.2 | 1.1 | 274.8 | 56.4 |
| −2 1 10 | 1.4083 | 66.32 | 2 | 541.3 | 0.4 | 81.2 | 4.9 |
| 2 3 10 | 1.4061 | 66.44 | 2 | 545.8 | 0.4 | 82.8 | 5.1 |
| 0 2 −12 | 1.3983 | 66.86 | 2 | 354.7 | 0.2 | 56.2 | 2.3 |
| 2 −1 10 | 1.3938 | 67.10 | 2 | 471.9 | 0.3 | 60.2 | 2.7 |
| 2 3 −10 | 1.3917 | 67.21 | 2 | 466.3 | 0.3 | 58.9 | 2.5 |
| 2 1 −12 | 1.3872 | 67.46 | 2 | 314.7 | 0.1 | 60.9 | 2.7 |
| 2 1 12 | 1.3872 | 67.46 | 2 | 308.3 | 0.1 | 59.7 | 2.6 |
| 0 4 6 | 1.3655 | 68.68 | 2 | 102.3 | 0.0 | 59.6 | 2.5 |
| 0 0 14 | 1.3653 | 68.69 | 2 | 212.4 | 0.1 | 121.7 | 10.5 |
| 4 1 2 | 1.3601 | 69.00 | 2 | 146.1 | 0.0 | 50.8 | 1.8 |
| 4 3 −2 | 1.3581 | 69.11 | 2 | 149.2 | 0.0 | 50.2 | 1.8 |
| 2 0 12 | 1.3481 | 69.69 | 2 | 63.9 | 0.0 | 58.7 | 2.4 |
| 2 2 −12 | 1.3472 | 69.75 | 2 | 59.6 | 0.0 | 58.5 | 2.4 |

## Limits

As a test, six supercells were drawn from the harmonic phonons' own distribution of displacements, with zero-point motion. This is the rms force that the harmonic constants miss in them, as a share of the whole, at the first of 100, 300 and 600 K where it passes 40%. The test's supercell is smaller than the phonons', and has harmonic constants of its own. A large share need not shift an element's mean frequency much.

| T (K) | All atoms of ordering F1-19 | O | Na | Cu | Ag | Au |
| --- | --- | --- | --- | --- | --- | --- |
| 600 | 37% | 38% | 48% | 26% | 45% | 42% |

Texture, absorption, anomalous scattering and diffuse scattering are left out. No thermal factors or expansion could be calculated for ordering F1-1, since too many of its interpolated phonons in the learned potential are imaginary. Each ordering is periodic, so lines that come only from its order would be weaker, broader or absent in a disordered sample. The neutron pattern is the nuclei's alone, with no magnetic lines. For Na in ordering F1-19 48% of the rms force isn't harmonic at 600 K, so that element's motion is rough from there. No separate long-range electric term is added to the phonons, so the splitting of longitudinal from transverse optical modes is missing at Γ and rough near it.
